# Absorption with the atoms in motion: KRbTlV3Cl9, polymorph S1289

The nominal charges in KRbTlV3Cl9 are K +1, Rb +1, Tl +1, V +2 and Cl -1.

## Absorption with the atoms in motion, of KRbTlV3Cl9 in polymorph S1289

Structure: S1289 (P1), 60 atoms
Spins: parallel (V↑, V↑, V↑, V↑, V↑, V↑, V↑, V↑, V↑, V↑, V↑, V↑), held fully ordered at every temperature; U − J: V 1 eV, from the calculation of the Hubbard U

Displacing a supercell's atoms lets light drive transitions that the static crystal forbids, by momentum or by symmetry, and it shifts and smears the allowed ones. So the independent-particle spectrum of the main supercell of 60 atoms, from the calculation of the gap against temperature, is compared at rest and as displaced for 300 K. Each is VASP's, in r²SCAN+rVV10+U at the held density, on a 3×3×2 mesh of 9 distinct wave vectors, with Gaussians of 0.1 eV. It is used up to 6.38 eV, within which the empty bands cover every transition. The density comes from one wave vector and the mesh need not have the crystal's symmetry, so directions that should be alike can differ a little.

### At rest

The least gap on the mesh is 2.5883 eV. VASP printed these diagonal components:

```
  frequency dependent IMAGINARY DIELECTRIC FUNCTION (independent particle, no local field effects) density-density
     E(ev)      X         Y         Z
    2.000000    0.000000    0.000000    0.000000
    2.100000    0.000000    0.000000    0.000000
    2.200000    0.000000    0.000000    0.000000
    2.300000    0.000000    0.000002    0.000000
    2.400000    0.000054    0.000204    0.000019
    2.500000    0.001348    0.005304    0.001001
    2.600000    0.010818    0.038650    0.014895
    2.700000    0.033853    0.085212    0.060432
    2.800000    0.052964    0.100283    0.108255
    2.900000    0.073797    0.101651    0.129874
    3.000000    0.130665    0.134540    0.156021
    3.100000    0.204949    0.194519    0.212816
    3.200000    0.252514    0.246894    0.248737
    3.300000    0.297229    0.379850    0.266420
    3.400000    0.335103    0.576058    0.262098
    3.500000    0.332366    0.742520    0.202092
    3.600000    0.295068    0.691884    0.169242
    3.700000    0.268362    0.541831    0.166537
    3.800000    0.231469    0.435433    0.131552
    3.900000    0.197792    0.280743    0.092809
    4.000000    0.205019    0.165239    0.095916
    4.100000    0.201120    0.126640    0.113860
    4.200000    0.197572    0.138129    0.122766
    4.300000    0.190154    0.160473    0.126601
    4.400000    0.224043    0.215107    0.140218
    4.500000    0.269063    0.358562    0.171075
    4.600000    0.326116    0.570422    0.220391
    4.700000    0.326071    0.609436    0.271944
    4.800000    0.319888    0.733363    0.298053
    4.900000    0.352291    1.047383    0.329597
    5.000000    0.425672    1.191525    0.464131
    5.100000    0.535438    1.332444    0.535731
    5.200000    0.607270    1.558977    0.516725
    5.300000    0.737822    1.540108    0.605751
    5.400000    0.843661    1.315512    0.887038
    5.500000    0.956935    1.188881    1.200963
    5.600000    1.292989    1.478292    1.506340
    5.700000    1.683362    1.743188    1.601128
    5.800000    2.173020    1.980823    1.558319
    5.900000    2.647998    2.184681    1.682818
    6.000000    2.989689    2.501620    1.906515
    6.100000    3.245723    2.740266    2.366338
    6.200000    3.431899    2.681905    2.904175
    6.300000    3.536029    2.683825    3.442522
```

### At 300 K, pattern 1, forward

The least gap on the mesh is 2.3325 eV. VASP printed these diagonal components:

```
  frequency dependent IMAGINARY DIELECTRIC FUNCTION (independent particle, no local field effects) density-density
     E(ev)      X         Y         Z
    2.000000    0.000000    0.000000    0.000000
    2.100000    0.000000    0.000002    0.000002
    2.200000    0.000045    0.000127    0.000152
    2.300000    0.001077    0.002228    0.002622
    2.400000    0.010772    0.014589    0.018523
    2.500000    0.045870    0.046589    0.068146
    2.600000    0.077535    0.088037    0.131240
    2.700000    0.100635    0.133606    0.199605
    2.800000    0.132915    0.191740    0.241079
    2.900000    0.167822    0.273958    0.241112
    3.000000    0.194951    0.397021    0.223188
    3.100000    0.225960    0.490049    0.216011
    3.200000    0.248564    0.503242    0.219508
    3.300000    0.244394    0.497859    0.239000
    3.400000    0.264510    0.476029    0.231514
    3.500000    0.272437    0.436100    0.225512
    3.600000    0.237350    0.399334    0.221952
    3.700000    0.195583    0.345110    0.196685
    3.800000    0.189275    0.301450    0.162817
    3.900000    0.203734    0.289346    0.145124
    4.000000    0.207997    0.295910    0.148287
    4.100000    0.223664    0.265054    0.165042
    4.200000    0.263037    0.225581    0.171468
    4.300000    0.287735    0.218290    0.180901
    4.400000    0.258789    0.205912    0.187045
    4.500000    0.273042    0.302497    0.213537
    4.600000    0.331483    0.517934    0.270192
    4.700000    0.411178    0.913893    0.314768
    4.800000    0.444934    1.170592    0.351472
    4.900000    0.429355    1.183645    0.407680
    5.000000    0.490310    1.282344    0.540545
    5.100000    0.606951    1.310615    0.792412
    5.200000    0.713927    1.359877    1.026455
    5.300000    0.921127    1.584678    1.336240
    5.400000    1.172119    1.743961    1.578231
    5.500000    1.357567    1.754524    1.572176
    5.600000    1.537022    1.770934    1.578370
    5.700000    1.850112    1.884816    1.636310
    5.800000    2.396666    2.252892    1.829799
    5.900000    2.923606    2.495579    2.064956
    6.000000    3.155811    2.643080    2.368736
    6.100000    3.348944    2.825359    2.724453
    6.200000    3.527688    3.061342    3.146531
    6.300000    3.673962    3.386860    3.707544
```

### At 300 K, pattern 1, reversed

The least gap on the mesh is 2.4096 eV. VASP printed these diagonal components:

```
  frequency dependent IMAGINARY DIELECTRIC FUNCTION (independent particle, no local field effects) density-density
     E(ev)      X         Y         Z
    2.000000    0.000000    0.000000    0.000000
    2.100000    0.000000    0.000000    0.000000
    2.200000    0.000015    0.000028    0.000020
    2.300000    0.000902    0.001544    0.001070
    2.400000    0.011164    0.016771    0.011184
    2.500000    0.043168    0.051640    0.034941
    2.600000    0.088805    0.083073    0.076601
    2.700000    0.134414    0.122607    0.120232
    2.800000    0.191635    0.183678    0.146253
    2.900000    0.250049    0.256136    0.166637
    3.000000    0.284367    0.306898    0.190737
    3.100000    0.292689    0.376600    0.221082
    3.200000    0.298352    0.497037    0.212074
    3.300000    0.315676    0.610988    0.189855
    3.400000    0.290212    0.526346    0.170820
    3.500000    0.274378    0.429762    0.166610
    3.600000    0.278081    0.415555    0.176368
    3.700000    0.287374    0.401722    0.185534
    3.800000    0.291136    0.412527    0.173572
    3.900000    0.255242    0.373421    0.166236
    4.000000    0.231063    0.316152    0.164082
    4.100000    0.234055    0.289080    0.165212
    4.200000    0.234261    0.219943    0.167953
    4.300000    0.234790    0.187286    0.172060
    4.400000    0.235254    0.298630    0.193816
    4.500000    0.242374    0.574197    0.233997
    4.600000    0.266289    0.595833    0.318703
    4.700000    0.318582    0.675642    0.417678
    4.800000    0.362737    0.863708    0.397131
    4.900000    0.434424    1.076699    0.423000
    5.000000    0.567608    1.255949    0.535988
    5.100000    0.647754    1.554555    0.616510
    5.200000    0.786676    1.677196    0.762248
    5.300000    0.875913    1.511346    0.852790
    5.400000    0.987329    1.402925    0.957780
    5.500000    1.299704    1.671397    1.164125
    5.600000    1.654672    2.061832    1.381186
    5.700000    1.964696    2.028600    1.577507
    5.800000    2.325602    2.012931    1.774404
    5.900000    2.764870    2.192885    2.102436
    6.000000    3.054110    2.471279    2.519856
    6.100000    3.280657    2.766481    2.966834
    6.200000    3.601711    2.936670    3.376505
    6.300000    3.901791    3.108920    3.590567
```

### At 300 K, pattern 2, forward

The least gap on the mesh is 2.3512 eV. VASP printed these diagonal components:

```
  frequency dependent IMAGINARY DIELECTRIC FUNCTION (independent particle, no local field effects) density-density
     E(ev)      X         Y         Z
    2.000000    0.000000    0.000000    0.000000
    2.100000    0.000001    0.000001    0.000002
    2.200000    0.000097    0.000089    0.000200
    2.300000    0.002042    0.002989    0.003710
    2.400000    0.011053    0.021856    0.018695
    2.500000    0.033520    0.049450    0.045232
    2.600000    0.069927    0.083152    0.072658
    2.700000    0.091706    0.117479    0.092919
    2.800000    0.124361    0.170367    0.121504
    2.900000    0.174190    0.264486    0.179609
    3.000000    0.219188    0.328059    0.222573
    3.100000    0.253596    0.388694    0.226885
    3.200000    0.288973    0.468554    0.232694
    3.300000    0.317268    0.572479    0.227946
    3.400000    0.305767    0.577060    0.203612
    3.500000    0.263350    0.526883    0.176679
    3.600000    0.235683    0.483921    0.172831
    3.700000    0.224005    0.432683    0.163819
    3.800000    0.219762    0.383615    0.143410
    3.900000    0.211216    0.303140    0.131404
    4.000000    0.183554    0.243439    0.130778
    4.100000    0.171687    0.215687    0.146646
    4.200000    0.171651    0.198891    0.147759
    4.300000    0.144856    0.170322    0.139565
    4.400000    0.179435    0.187853    0.152276
    4.500000    0.268709    0.430769    0.165358
    4.600000    0.317928    0.724736    0.182533
    4.700000    0.392924    0.938764    0.233907
    4.800000    0.474474    1.305417    0.341664
    4.900000    0.494280    1.398944    0.451652
    5.000000    0.505649    1.144235    0.481122
    5.100000    0.651320    1.237862    0.497725
    5.200000    0.809013    1.315478    0.601661
    5.300000    0.953976    1.231581    0.854211
    5.400000    1.158003    1.329674    1.141463
    5.500000    1.378070    1.569351    1.467929
    5.600000    1.584740    1.771015    1.688088
    5.700000    1.869253    1.985757    1.673097
    5.800000    2.259216    2.240652    1.720576
    5.900000    2.628004    2.421382    2.002194
    6.000000    2.984457    2.545991    2.513762
    6.100000    3.389382    2.617373    3.005499
    6.200000    3.774866    2.773977    3.318309
    6.300000    4.203640    3.089699    3.657802
```

### At 300 K, pattern 2, reversed

The least gap on the mesh is 2.2879 eV. VASP printed these diagonal components:

```
  frequency dependent IMAGINARY DIELECTRIC FUNCTION (independent particle, no local field effects) density-density
     E(ev)      X         Y         Z
    2.000000    0.000000    0.000000    0.000001
    2.100000    0.000006    0.000030    0.000091
    2.200000    0.000216    0.000640    0.002349
    2.300000    0.002324    0.003320    0.014474
    2.400000    0.010163    0.010728    0.036652
    2.500000    0.021297    0.025307    0.076950
    2.600000    0.034704    0.043922    0.121937
    2.700000    0.054452    0.072558    0.156192
    2.800000    0.084776    0.114135    0.152182
    2.900000    0.143791    0.173447    0.151949
    3.000000    0.204651    0.241897    0.171203
    3.100000    0.268384    0.345351    0.189656
    3.200000    0.316633    0.428250    0.197858
    3.300000    0.320452    0.453691    0.207166
    3.400000    0.341242    0.533747    0.215012
    3.500000    0.354046    0.588626    0.216662
    3.600000    0.309432    0.571468    0.191418
    3.700000    0.278993    0.473915    0.174133
    3.800000    0.292101    0.385856    0.173162
    3.900000    0.318687    0.314227    0.175971
    4.000000    0.297135    0.268556    0.166311
    4.100000    0.249429    0.217629    0.158892
    4.200000    0.217549    0.186416    0.172377
    4.300000    0.217080    0.192932    0.206776
    4.400000    0.253556    0.261185    0.247398
    4.500000    0.294060    0.404443    0.307385
    4.600000    0.338383    0.497358    0.375028
    4.700000    0.399330    0.601785    0.433442
    4.800000    0.446724    0.806812    0.514579
    4.900000    0.473425    1.002522    0.608169
    5.000000    0.576890    1.325436    0.591097
    5.100000    0.692356    1.627006    0.619108
    5.200000    0.825950    1.833996    0.771224
    5.300000    0.989642    1.677726    0.959560
    5.400000    1.160960    1.337466    1.139803
    5.500000    1.399699    1.431857    1.267972
    5.600000    1.721024    1.751682    1.366001
    5.700000    2.066780    1.919079    1.595927
    5.800000    2.385094    2.115471    1.875521
    5.900000    2.648211    2.276280    2.086695
    6.000000    2.886178    2.564167    2.484972
    6.100000    3.137254    2.841462    2.847845
    6.200000    3.615407    3.025138    3.079939
    6.300000    3.896504    3.310686    3.318604
```

### The onset and the weight

VASP's data file has the same curves more finely. Averaged over the three directions, over steps of 0.02 eV, and over each pair of arrangements, they are:

```
E (eV), at rest, pattern 1, pattern 2
2.14 0.0000 0.0000 0.0001
2.16 0.0000 0.0000 0.0002
2.18 0.0000 0.0000 0.0003
2.20 0.0000 0.0001 0.0006
2.22 0.0000 0.0001 0.0010
2.24 0.0000 0.0003 0.0016
2.26 0.0000 0.0005 0.0024
2.28 0.0000 0.0009 0.0034
2.30 0.0000 0.0016 0.0048
2.32 0.0000 0.0027 0.0066
2.34 0.0000 0.0042 0.0088
2.36 0.0000 0.0066 0.0115
2.38 0.0000 0.0098 0.0146
2.40 0.0001 0.0139 0.0182
2.42 0.0002 0.0191 0.0223
2.44 0.0004 0.0253 0.0268
2.46 0.0008 0.0324 0.0316
2.48 0.0015 0.0402 0.0367
2.50 0.0026 0.0484 0.0420
2.52 0.0043 0.0569 0.0474
2.54 0.0069 0.0654 0.0531
2.56 0.0106 0.0740 0.0590
2.58 0.0154 0.0824 0.0650
2.60 0.0215 0.0909 0.0711
2.62 0.0287 0.0995 0.0770
2.64 0.0366 0.1082 0.0827
2.66 0.0447 0.1171 0.0880
2.68 0.0525 0.1261 0.0929
2.70 0.0598 0.1352 0.0976
2.72 0.0663 0.1442 0.1023
2.74 0.0722 0.1533 0.1073
2.76 0.0776 0.1625 0.1131
2.78 0.0826 0.1718 0.1199
2.80 0.0872 0.1812 0.1280
2.82 0.0911 0.1907 0.1372
2.84 0.0944 0.2000 0.1475
2.86 0.0970 0.2091 0.1585
2.88 0.0993 0.2177 0.1699
2.90 0.1019 0.2259 0.1812
2.92 0.1055 0.2338 0.1923
2.94 0.1108 0.2417 0.2028
2.96 0.1185 0.2496 0.2127
2.98 0.1285 0.2578 0.2221
3.00 0.1405 0.2662 0.2313
3.02 0.1538 0.2747 0.2403
3.04 0.1675 0.2830 0.2496
3.06 0.1808 0.2907 0.2591
3.08 0.1931 0.2976 0.2689
3.10 0.2040 0.3037 0.2788
3.12 0.2137 0.3091 0.2885
3.14 0.2226 0.3141 0.2978
3.16 0.2311 0.3191 0.3066
3.18 0.2399 0.3243 0.3147
3.20 0.2494 0.3298 0.3221
3.22 0.2600 0.3354 0.3289
3.24 0.2718 0.3408 0.3350
3.26 0.2849 0.3453 0.3406
3.28 0.2992 0.3484 0.3455
3.30 0.3145 0.3495 0.3498
3.32 0.3306 0.3483 0.3535
3.34 0.3469 0.3450 0.3568
3.36 0.3628 0.3399 0.3594
3.38 0.3777 0.3335 0.3614
3.40 0.3910 0.3266 0.3627
3.42 0.4024 0.3198 0.3631
3.44 0.4118 0.3136 0.3624
3.46 0.4191 0.3084 0.3607
3.48 0.4237 0.3042 0.3580
3.50 0.4254 0.3008 0.3543
3.52 0.4237 0.2981 0.3500
3.54 0.4183 0.2958 0.3451
3.56 0.4096 0.2935 0.3397
3.58 0.3983 0.2910 0.3338
3.60 0.3854 0.2881 0.3274
3.62 0.3720 0.2848 0.3205
3.64 0.3591 0.2810 0.3132
3.66 0.3471 0.2769 0.3057
3.68 0.3360 0.2727 0.2983
3.70 0.3256 0.2687 0.2913
3.72 0.3153 0.2650 0.2850
3.74 0.3046 0.2619 0.2795
3.76 0.2930 0.2593 0.2747
3.78 0.2802 0.2572 0.2704
3.80 0.2661 0.2551 0.2663
3.82 0.2508 0.2528 0.2622
3.84 0.2349 0.2500 0.2577
3.86 0.2190 0.2467 0.2530
3.88 0.2040 0.2428 0.2478
3.90 0.1906 0.2388 0.2424
3.92 0.1794 0.2352 0.2369
3.94 0.1706 0.2320 0.2313
3.96 0.1640 0.2297 0.2258
3.98 0.1591 0.2282 0.2203
4.00 0.1554 0.2273 0.2150
4.02 0.1526 0.2268 0.2098
4.04 0.1504 0.2264 0.2050
4.06 0.1487 0.2259 0.2006
4.08 0.1477 0.2250 0.1967
4.10 0.1473 0.2237 0.1934
4.12 0.1476 0.2218 0.1906
4.14 0.1486 0.2197 0.1884
4.16 0.1500 0.2174 0.1864
4.18 0.1515 0.2153 0.1844
4.20 0.1528 0.2138 0.1824
4.22 0.1538 0.2129 0.1805
4.24 0.1545 0.2126 0.1787
4.26 0.1554 0.2128 0.1776
4.28 0.1568 0.2131 0.1775
4.30 0.1592 0.2135 0.1787
4.32 0.1629 0.2142 0.1815
4.34 0.1682 0.2154 0.1863
4.36 0.1751 0.2180 0.1930
4.38 0.1835 0.2227 0.2021
4.40 0.1932 0.2301 0.2138
4.42 0.2041 0.2407 0.2284
4.44 0.2164 0.2544 0.2459
4.46 0.2306 0.2706 0.2661
4.48 0.2471 0.2884 0.2884
4.50 0.2664 0.3066 0.3118
4.52 0.2881 0.3239 0.3347
4.54 0.3112 0.3398 0.3560
4.56 0.3340 0.3543 0.3749
4.58 0.3548 0.3684 0.3913
4.60 0.3720 0.3836 0.4060
4.62 0.3850 0.4017 0.4202
4.64 0.3937 0.4239 0.4355
4.66 0.3988 0.4502 0.4535
4.68 0.4012 0.4792 0.4750
4.70 0.4025 0.5085 0.5002
4.72 0.4045 0.5353 0.5287
4.74 0.4091 0.5577 0.5593
4.76 0.4180 0.5750 0.5904
4.78 0.4319 0.5881 0.6204
4.80 0.4507 0.5984 0.6481
4.82 0.4730 0.6076 0.6726
4.84 0.4976 0.6173 0.6937
4.86 0.5234 0.6286 0.7115
4.88 0.5498 0.6424 0.7262
4.90 0.5764 0.6593 0.7380
4.92 0.6027 0.6796 0.7470
4.94 0.6281 0.7027 0.7536
4.96 0.6518 0.7276 0.7587
4.98 0.6736 0.7531 0.7638
5.00 0.6937 0.7788 0.7710
5.02 0.7132 0.8048 0.7825
5.04 0.7331 0.8318 0.8001
5.06 0.7544 0.8604 0.8242
5.08 0.7773 0.8906 0.8542
5.10 0.8012 0.9214 0.8876
5.12 0.8249 0.9515 0.9217
5.14 0.8468 0.9799 0.9538
5.16 0.8657 1.0061 0.9820
5.18 0.8812 1.0307 1.0058
5.20 0.8943 1.0544 1.0261
5.22 0.9061 1.0782 1.0440
5.24 0.9183 1.1026 1.0609
5.26 0.9316 1.1279 1.0777
5.28 0.9461 1.1539 1.0945
5.30 0.9612 1.1803 1.1111
5.32 0.9758 1.2068 1.1277
5.34 0.9889 1.2327 1.1447
5.36 0.9998 1.2578 1.1633
5.38 1.0084 1.2824 1.1851
5.40 1.0154 1.3071 1.2116
5.42 1.0229 1.3333 1.2437
5.44 1.0337 1.3621 1.2815
5.46 1.0510 1.3946 1.3244
5.48 1.0779 1.4307 1.3709
5.50 1.1163 1.4700 1.4192
5.52 1.1664 1.5111 1.4676
5.54 1.2260 1.5524 1.5150
5.56 1.2920 1.5924 1.5607
5.58 1.3598 1.6297 1.6046
5.60 1.4255 1.6638 1.6470
5.62 1.4863 1.6951 1.6881
5.64 1.5408 1.7247 1.7282
5.66 1.5894 1.7546 1.7683
5.68 1.6337 1.7869 1.8091
5.70 1.6759 1.8241 1.8518
5.72 1.7181 1.8675 1.8973
5.74 1.7616 1.9176 1.9458
5.76 1.8072 1.9738 1.9966
5.78 1.8548 2.0348 2.0483
5.80 1.9041 2.0988 2.0993
5.82 1.9550 2.1644 2.1487
5.84 2.0072 2.2305 2.1965
5.86 2.0608 2.2964 2.2437
5.88 2.1159 2.3611 2.2923
5.90 2.1719 2.4239 2.3441
5.92 2.2286 2.4840 2.4004
5.94 2.2859 2.5411 2.4617
5.96 2.3442 2.5956 2.5270
5.98 2.4041 2.6489 2.5948
6.00 2.4661 2.7022 2.6632
6.02 2.5302 2.7567 2.7302
6.04 2.5957 2.8127 2.7947
6.06 2.6610 2.8698 2.8563
6.08 2.7243 2.9276 2.9155
6.10 2.7838 2.9855 2.9731
6.12 2.8382 3.0434 3.0303
6.14 2.8870 3.1013 3.0877
6.16 2.9304 3.1594 3.1458
6.18 2.9695 3.2173 3.2048
6.20 3.0060 3.2751 3.2647
6.22 3.0417 3.3324 3.3254
6.24 3.0789 3.3895 3.3871
6.26 3.1198 3.4465 3.4500
6.28 3.1666 3.5037 3.5142
6.30 3.2214 3.5617 3.5796
6.32 3.2853 3.6203 3.6462
6.34 3.3587 3.6794 3.7139
6.36 3.4404 3.7385 3.7827
```

Each is summed from zero, a row standing for 0.01 eV on either side, and the table gives the photon energy by which the area reaches each value. Areas are used since the mesh leaves spikes in the curve itself.

| Area under ε₂ from zero (eV) | Reached at rest by (eV) | At 300 K, pattern 1 (eV) | At 300 K, pattern 2 (eV) | Shift (meV) |
| --- | --- | --- | --- | --- |
| 0.01 | 2.769 | 2.593 | 2.602 | −172 ± 4 |
| 0.03 | 2.971 | 2.755 | 2.804 | −192 ± 24 |
| 0.1 | 3.294 | 3.062 | 3.131 | −198 ± 34 |
| 0.3 | 3.863 | 3.701 | 3.728 | −148 ± 14 |
| 1 | 5.410 | 5.255 | 5.264 | −151 ± 5 |
| 3 | 6.344 | 6.224 | 6.237 | −114 ± 6 |

The area in each window, in eV, shows how the motion changes the absorption there.

| Window (eV) | At rest | At 300 K |
| --- | --- | --- |
| 2.0 to 2.5 | 0.0001 | 0.0039 ± 0.0003 |
| 2.5 to 3.0 | 0.0337 | 0.0702 ± 0.0089 |
| 3.0 to 3.5 | 0.1447 | 0.1605 ± 0.0007 |
| 3.5 to 4.0 | 0.1459 | 0.1363 ± 0.0049 |
| 4.0 to 4.5 | 0.0854 | 0.1080 ± 0.0060 |
| 4.5 to 5.0 | 0.2282 | 0.2765 ± 0.0075 |
| 5.0 to 5.5 | 0.4567 | 0.5448 ± 0.0133 |
| 5.5 to 6.0 | 0.8961 | 1.0034 ± 0.0058 |

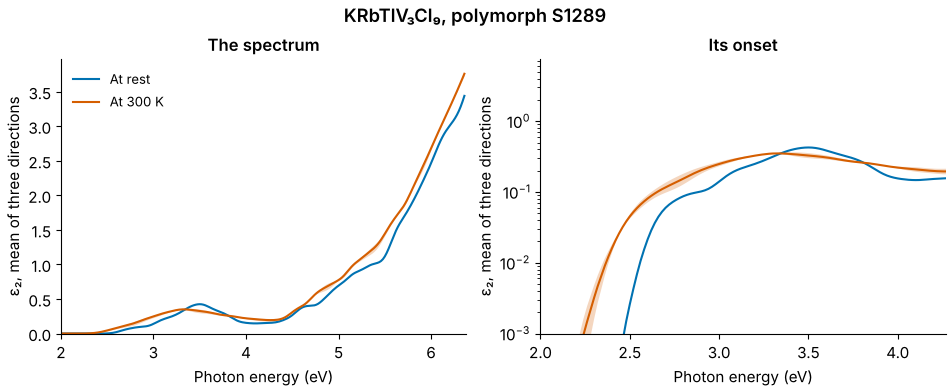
The imaginary part of the permittivity in a supercell of 60 atoms, at rest and displaced as at 300 K, on a linear and a logarithmic scale. The shading spans the two pairs of arrangements. Both curves have the same Gaussian smearing of 0.1 eV.

### Limits

The mesh's least gap at rest is 2.59 eV, against 2.59 eV at the wave vectors where the gap's shift is followed. A mesh this coarse can leave false peaks in either curve, and no finer one was tried.

The smallest areas can follow the smearing's tail and each arrangement's outermost levels, whose least gaps on the mesh are 2.33, 2.41, 2.35 and 2.29 eV. Those depend on the supercell's size, so these shifts aren't the gap's.

Electrons and holes don't interact, the gap is that of r²SCAN+rVV10+U, and spin–orbit coupling, thermal expansion and polar waves longer than the supercell are left out.

The bars are half the difference between two pairs of arrangements, and at least one in the last digit. They cover sampling alone, and two pairs can agree by chance.

The displacements are those of PET-MAD's harmonic phonons, and DFT's restoring work on them is 1.45 times the harmonic one.

### Wall time and hardware

VASP, r²SCAN+rVV10+U with spin, self-consistent density and optical spectrum of a supercell of 60 atoms: a median of 105 min of wall time each (65 to 126 over 5 runs, to the nearest minute), on 60 virtual x86-64 CPUs of shared hosts, with one rank on each or on every other one
